# Local structure and the atoms' vibrations: HgXe2F6, polymorph S1

The nominal charges in HgXe2F6 are Hg +2, Xe +2 and F -1.

The phonons here are calculated in the learned interatomic potential that was used for the structure search.

Total scattering and X-ray absorption fine structure see distances between atoms, blurred by vibration. Neighbours tend to move together, so the blur is less than their separate motions would give. For two atoms joined by the unit vector d, the mean square relative displacement is σ² = d·U₁·d + d·U₂·d − 2⟨(d·u₁)(d·u₂)⟩, where U is an atom's own mean square displacement and the last term is summed over all the phonons with their phases.

## Polymorph S1

The phonons are the learned potential's, from a supercell of 3564 atoms and a mesh of 16×16×2 wave vectors. Distances are those of its static structure, with no thermal expansion.

### Near contacts

Each row is a set of contacts that symmetry makes equal, in the first shell of its two elements. Two elements are listed if their shortest distance is within 1.25 times the larger of their nearest-neighbour distances. A shell ends at the widest gap in their distances that begins within 1.35 times the shortest. σ² is in Å². The last column is the share of the two atoms' separate motion at 300 K that their moving together removes.

| Pair | Length (Å) | In the primitive cell | σ² at 20 K | σ² at 100 K | σ² at 200 K | σ² at 300 K | σ² at 450 K | σ² at 600 K | Correlation |
| --- | --- | --- | --- | --- | --- | --- | --- | --- | --- |
| Xe–F | 1.992 | 2 | 0.0020 | 0.0020 | 0.0021 | 0.0024 | 0.0030 | 0.0037 | 93% |
| Xe–F | 1.998 | 2 | 0.0020 | 0.0020 | 0.0021 | 0.0024 | 0.0030 | 0.0037 | 93% |
| Xe–F | 1.998 | 2 | 0.0020 | 0.0020 | 0.0021 | 0.0024 | 0.0030 | 0.0037 | 93% |
| Xe–F | 1.999 | 2 | 0.0020 | 0.0020 | 0.0021 | 0.0024 | 0.0030 | 0.0037 | 93% |
| Xe–F | 1.999 | 2 | 0.0020 | 0.0020 | 0.0021 | 0.0024 | 0.0030 | 0.0037 | 93% |
| Xe–F | 1.999 | 2 | 0.0020 | 0.0020 | 0.0021 | 0.0024 | 0.0030 | 0.0037 | 93% |
| Xe–F | 1.999 | 2 | 0.0020 | 0.0020 | 0.0021 | 0.0024 | 0.0030 | 0.0037 | 93% |
| Xe–F | 1.999 | 2 | 0.0020 | 0.0020 | 0.0021 | 0.0024 | 0.0030 | 0.0037 | 93% |
| Xe–F | 1.999 | 2 | 0.0020 | 0.0020 | 0.0021 | 0.0024 | 0.0030 | 0.0037 | 93% |
| Xe–F | 1.999 | 2 | 0.0020 | 0.0020 | 0.0021 | 0.0024 | 0.0030 | 0.0037 | 93% |
| Xe–F | 2.000 | 2 | 0.0020 | 0.0020 | 0.0021 | 0.0024 | 0.0030 | 0.0037 | 93% |
| Xe–F | 2.010 | 2 | 0.0021 | 0.0021 | 0.0022 | 0.0026 | 0.0033 | 0.0041 | 93% |
| Hg–F | 1.996 | 2 | 0.0020 | 0.0020 | 0.0022 | 0.0026 | 0.0033 | 0.0041 | 91% |
| Hg–F | 2.038 | 2 | 0.0022 | 0.0023 | 0.0027 | 0.0033 | 0.0044 | 0.0055 | 89% |
| Hg–F | 2.052 | 2 | 0.0023 | 0.0024 | 0.0028 | 0.0035 | 0.0046 | 0.0059 | 87% |
| Hg–F | 2.054 | 2 | 0.0023 | 0.0025 | 0.0029 | 0.0036 | 0.0048 | 0.0061 | 86% |
| Hg–F | 2.055 | 2 | 0.0023 | 0.0025 | 0.0029 | 0.0036 | 0.0048 | 0.0062 | 85% |
| Hg–F | 2.055 | 2 | 0.0024 | 0.0025 | 0.0029 | 0.0036 | 0.0049 | 0.0062 | 85% |

Where a shell is narrow, a measurement sees its thermal σ² and the static variance of its lengths added together. By kind, and split at any gap of over 0.2 Å, these are:

| Pair | Contacts in the primitive cell | Mean length (Å) | Static variance (Å²) | Thermal σ² at 20 K (Å²) | At 300 K | Range of lengths (Å) | Range of σ² at 300 K |
| --- | --- | --- | --- | --- | --- | --- | --- |
| Xe–F | 24 | 1.999 | 0.0000 | 0.0020 | 0.0024 | 1.992 to 2.010 | 0.0024 to 0.0026 |
| Hg–F | 12 | 2.042 | 0.0005 | 0.0023 | 0.0034 | 1.996 to 2.055 | 0.0026 to 0.0036 |

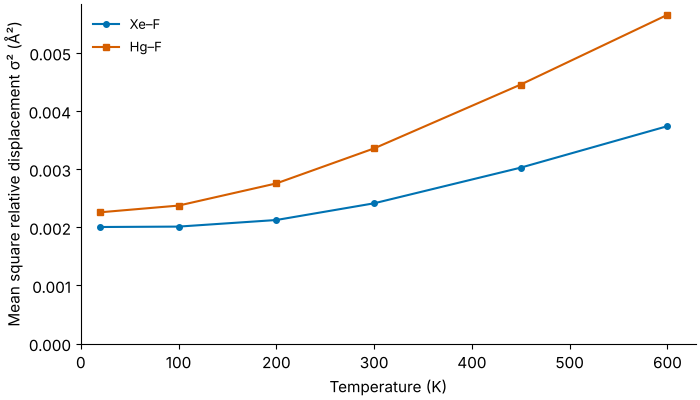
The mean σ² of each kind of near contact in S1. A stiff bond has a small value that rises slowly.

### Pair distribution

Every pair within 13.5 Å adds a Gaussian of variance σ² at its distance. With ρᵢⱼ(r) the pairs of two elements per Å and per atom, each counted from both of its atoms, ρ the atoms per Å³ and w an element's weight, G(r) = Σ wᵢ·wⱼ·ρᵢⱼ(r)/(⟨w⟩²·r) − 4πr·ρ. Here ρ = 1/18.390. For X-rays w is taken as the atomic number, and for neutrons it is the natural element's scattering length in pymatgen's table. At 300 K, in 1/Å²:

| r (Å) | X-rays | neutrons |
| --- | --- | --- |
| 1.20 | −0.82 | −0.82 |
| 1.30 | −0.89 | −0.89 |
| 1.40 | −0.96 | −0.96 |
| 1.50 | −1.03 | −1.02 |
| 1.60 | −1.09 | −1.09 |
| 1.70 | −1.16 | −1.16 |
| 1.80 | −1.23 | −1.23 |
| 1.90 | −0.86 | −0.76 |
| 2.00 | 2.21 | 3.29 |
| 2.10 | −0.28 | 0.46 |
| 2.20 | −1.41 | −1.33 |
| 2.30 | −1.38 | −1.21 |
| 2.40 | −1.07 | −0.57 |
| 2.50 | −0.66 | 0.34 |
| 2.60 | −0.53 | 0.84 |
| 2.70 | −0.81 | 0.78 |
| 2.80 | −1.13 | 0.70 |
| 2.90 | −1.22 | 0.73 |
| 3.00 | −1.11 | 0.65 |
| 3.10 | −0.85 | 0.45 |
| 3.20 | −0.62 | 0.24 |
| 3.30 | −0.65 | −0.07 |
| 3.40 | −1.01 | −0.53 |
| 3.50 | −1.47 | −1.00 |
| 3.60 | −1.64 | −1.27 |
| 3.70 | −0.83 | −1.05 |
| 3.80 | 1.70 | −0.05 |
| 3.90 | 5.00 | 1.51 |
| 4.00 | 5.93 | 2.42 |
| 4.10 | 3.94 | 1.47 |
| 4.20 | 2.22 | 0.94 |
| 4.30 | 2.04 | 1.23 |
| 4.40 | 2.66 | 1.71 |
| 4.50 | 3.27 | 2.02 |
| 4.60 | 3.00 | 1.98 |
| 4.70 | 1.65 | 1.47 |
| 4.80 | 0.09 | 0.65 |
| 4.90 | −0.97 | −0.04 |
| 5.00 | −1.55 | −0.42 |
| 5.10 | −1.91 | −0.70 |
| 5.20 | −2.13 | −1.10 |
| 5.30 | −2.31 | −1.55 |
| 5.40 | −2.49 | −1.87 |
| 5.50 | −2.48 | −1.84 |
| 5.60 | −1.87 | −1.30 |
| 5.70 | −0.69 | −0.47 |
| 5.80 | 0.32 | 0.16 |
| 5.90 | 0.43 | 0.31 |
| 6.00 | −0.15 | 0.28 |
| 6.10 | −0.62 | 0.48 |
| 6.20 | −0.65 | 0.89 |
| 6.30 | −0.53 | 1.22 |
| 6.40 | −0.47 | 1.26 |
| 6.50 | −0.26 | 1.17 |
| 6.60 | 0.34 | 1.21 |
| 6.70 | 1.14 | 1.38 |
| 6.80 | 1.71 | 1.55 |
| 6.90 | 1.85 | 1.56 |
| 7.00 | 1.78 | 1.37 |
| 7.10 | 1.94 | 1.04 |
| 7.20 | 2.15 | 0.60 |
| 7.30 | 1.74 | 0.03 |
| 7.40 | 0.75 | −0.47 |
| 7.50 | −0.05 | −0.67 |
| 7.60 | −0.28 | −0.57 |
| 7.70 | 0.05 | −0.23 |
| 7.80 | 0.85 | 0.32 |
| 7.90 | 1.53 | 0.76 |
| 8.00 | 1.31 | 0.68 |

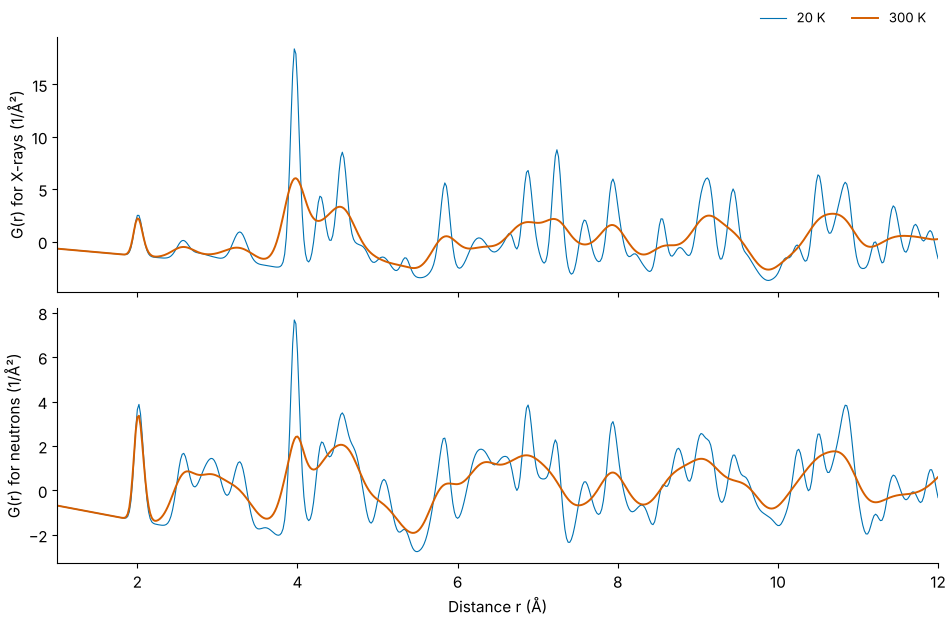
The reduced pair distribution function of S1 at 20 and 300 K, weighted for X-rays and for neutrons. The peaks' widths come from harmonic vibration alone, with no instrument's blur.

### Kinetic energies and isotopes

An atom's kinetic energy K is half of its share of every mode's energy, and its mean force constant is its mass times its mean square angular frequency. K exceeds the classical 3kT/2 by an amount that, when hot, goes as the force constant over the mass, so among one element's sites the stiffest draws the heavy isotopes most. Modes too soft to count elsewhere are given their classical energy here. For a nominal isotope one unit heavier than the element's mean mass m, whether or not it has one, ln β = (K/kT − 3/2)/(m + 1), to first order in the mass. For the first site below at 300 K that is (45.425/25.852 − 1.5)/(19.00 + 1) = 12.86×10⁻³. Between two phases at equilibrium the difference of their 1000 ln β is the vibrational part of the fractionation, per thousand. In the heaviest elements the nucleus's size matters more.

| Element | Atoms | Nearest neighbour (Å) | K at 20 K (meV) | K at 300 K | K at 600 K | Force constant (N/m) | 1000 ln β at 300 K | At 600 K |
| --- | --- | --- | --- | --- | --- | --- | --- | --- |
| F | 2 | 1.999 | 23.972 | 45.425 | 81.069 | 108 | 12.86 | 3.40 |
| F | 2 | 1.999 | 23.973 | 45.425 | 81.070 | 108 | 12.86 | 3.40 |
| F | 2 | 1.999 | 23.971 | 45.423 | 81.069 | 108 | 12.85 | 3.40 |
| F | 2 | 1.999 | 23.973 | 45.426 | 81.070 | 108 | 12.86 | 3.40 |
| F | 2 | 1.999 | 23.969 | 45.422 | 81.068 | 108 | 12.85 | 3.40 |
| F | 2 | 1.998 | 23.974 | 45.428 | 81.071 | 108 | 12.86 | 3.40 |
| F | 2 | 1.999 | 23.972 | 45.425 | 81.070 | 108 | 12.86 | 3.40 |
| F | 2 | 1.998 | 23.883 | 45.403 | 81.059 | 108 | 12.82 | 3.39 |
| F | 2 | 1.992 | 24.067 | 45.488 | 81.106 | 109 | 12.98 | 3.43 |
| F | 2 | 1.999 | 23.955 | 45.410 | 81.061 | 108 | 12.83 | 3.39 |
| F | 2 | 2.000 | 23.949 | 45.412 | 81.062 | 108 | 12.83 | 3.39 |
| F | 2 | 2.054 | 23.756 | 44.699 | 80.649 | 95 | 11.45 | 2.99 |
| F | 2 | 2.055 | 23.780 | 44.707 | 80.652 | 95 | 11.47 | 2.99 |
| F | 2 | 2.038 | 24.011 | 44.923 | 80.775 | 99 | 11.89 | 3.11 |
| F | 2 | 2.052 | 24.031 | 44.782 | 80.691 | 96 | 11.61 | 3.03 |
| F | 2 | 2.010 | 25.529 | 45.759 | 81.228 | 113 | 13.50 | 3.55 |
| F | 2 | 1.996 | 22.549 | 45.088 | 80.906 | 103 | 12.21 | 3.24 |
| F | 2 | 2.055 | 23.702 | 44.678 | 80.637 | 94 | 11.41 | 2.98 |
| Xe | 2 | 1.999 | 10.782 | 40.818 | 78.627 | 227 | 0.60 | 0.16 |
| Xe | 2 | 1.998 | 10.781 | 40.818 | 78.627 | 227 | 0.60 | 0.16 |
| Xe | 2 | 1.992 | 10.673 | 40.759 | 78.595 | 220 | 0.58 | 0.15 |
| Xe | 2 | 1.999 | 10.781 | 40.817 | 78.627 | 227 | 0.60 | 0.16 |
| Xe | 2 | 1.998 | 10.755 | 40.815 | 78.626 | 227 | 0.60 | 0.16 |
| Xe | 2 | 1.999 | 10.779 | 40.816 | 78.626 | 227 | 0.60 | 0.16 |
| Hg | 2 | 2.052 | 8.403 | 39.943 | 78.163 | 196 | 0.22 | 0.06 |
| Hg | 2 | 1.996 | 8.452 | 40.086 | 78.244 | 223 | 0.25 | 0.07 |
| Hg | 2 | 2.055 | 8.381 | 39.934 | 78.158 | 194 | 0.22 | 0.06 |

## Limits

As a test, six supercells were drawn from the harmonic phonons' own distribution of displacements, with zero-point motion. This is the rms force that the harmonic constants miss in them, as a share of the whole, at the first of 100, 300 and 600 K where it passes 40%. The test's supercell is smaller than the phonons', and has harmonic constants of its own. A large share need not shift an element's mean frequency much.

| T (K) | All atoms of S1 | F | Xe | Hg |
| --- | --- | --- | --- | --- |
| 300 | 33% | 36% | 23% | 40% |
| 600 | 60% | 63% | 33% | 76% |

The motion is harmonic, so the peaks are symmetric. These values have no error bar of their own. With the force constants interpolated between the supercell's own wave vectors, S1 has imaginary modes down to 0.41i THz, which are left out of any sum that meets them. At q = (−1/18, 1/9, 2/9) in the conventional cell's reciprocal axes, interpolation gives 0.39i THz, and a supercell that holds that wave vector gives 0.35 THz. So that mode is an artefact of the interpolation. False softness tends to overstate the atoms' thermal motion, and makes other values that hang on the lowest modes less sure. In S1 60% of the rms force at 600 K isn't harmonic, so its values at that temperature and above are rough. For Hg in S1 40% of the rms force isn't harmonic at 300 K, so that element's motion is rough from there. No separate long-range electric term is added to the phonons, so the splitting of longitudinal from transverse optical modes is missing at Γ and rough near it. Neutrons are strongly absorbed by natural Hg, and that absorption is left out.
